# Growing a film: the amorphous limit and substrates: Na15TaVSbO15, polymorph F1

The nominal charges in Na15TaVSbO15 are Na +1, Ta +5, V +5, Sb +5 and O -2.

Five copies of S1, of 99 atoms each, were melted in the learned potential at 4000 K, which is superheated and no melting point, and held there for 8 ps. Each liquid was relaxed as it stood, and also cooled from 3000 to 800 K at 68.8 K/ps and then relaxed.

To melt it, the crystal was expanded and heated in steps. The slowest element's mean square displacement in each step, as the median of the five, and then in each held liquid over its second half:
```
1200 K  0.32 Å²
1600 K  0.33 Å²
2000 K  1.03 Å²
2500 K  1.92 Å²
3200 K  4.08 Å²
4000 K  5.13 Å²
in the liquids: 9.8 16.6 14.7 8.1 6.5 Å²
```

Energies in meV/atom at 0 K. Strongest Bragg peak (S1 has 0.84; above 0.5 not counted as a glass). Share of the nominal anions bonded to another one.
```
melt  quench   E - E(S1)  V/V(S1)  Bragg peak  paired anions
   1  at once     +126.2     1.09        0.20           0.04
   2  at once     +130.5     1.07        0.32           0.04
   3  at once     +160.0     1.12        0.22           0.04
   4  at once     +163.1     1.09        0.18           0.09
   5  at once     +210.2     1.15        0.23           0.13
   1  cooled      +100.1     1.13        0.17           0.00
   2  cooled      +103.3     1.12        0.40           0.04
   3  cooled       +94.6     1.13        0.27           0.00
   4  cooled      +160.2     1.15        0.17           0.09
   5  cooled      +132.6     1.16        0.27           0.04
at once: 5 glasses, lowest +126.2, mean +158.0, standard deviation 33.6
cooled: 5 glasses, lowest +94.6, mean +118.2, standard deviation 27.7
```

The samples are small and were cooled in picoseconds, so a real amorphous film would lie lower, and the limit is an upper bound. The standard deviation is between melts, and leaves out the error of the potential. Only lattices were compared, with nothing calculated of the interface or of reactions at it. Matches in large cells often arise by chance. The glasses have more bonds between anions than the crystal, so they aren't quite the same compound in another arrangement.

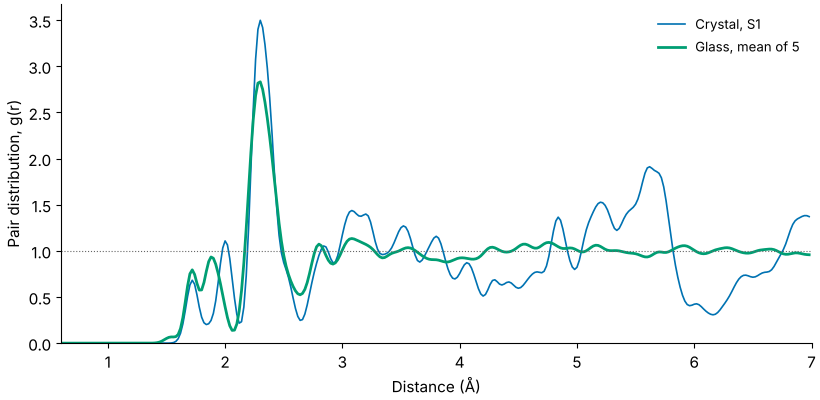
The pair distribution of all atoms in S1 and in the cooled glasses, broadened by 0.05 Å.

Each close polymorph's matches follow. Planes are indexed in the conventional cell on the first line, and a positive strain stretches the film.

```
F1: Cm, a b c 16.621 9.765 5.695, angles 90.0 108.3 90.0, from DFT, at this ordering's positions with shared sites taken as one
substrate  face        film plane  cells, film:substrate  area (Å²)  film's strains (%)
KTaO3      (1 1 1)     (1 0 0)                       1:2       54.9  -0.12 -1.13
MgAl2O4    (1 1 1)     (1 0 0)                       1:2       56.3  +1.14 +0.12
ZnO        (0 0 0 1)   (1 0 0)                       1:6       54.2  -0.75 -1.75
Pt         (1 1 1)     (1 0 0)                       1:8       53.5  -1.46 -2.45
Au         (1 1 1)     (1 0 0)                       1:8       58.3  +2.92 +1.88
SrTiO3     (1 1 1)     (0 0 1)                       1:3       78.9  -0.53 -2.25
substrates that match: 17 of 29, the first 6 shown
```

```
F2: P1, a b c 5.710 9.642 9.671, angles 61.2 73.3 74.6, from DFT, at this ordering's positions with shared sites taken as one
substrate  face        film plane  cells, film:substrate  area (Å²)  film's strains (%)
MgAl2O4    (1 1 1)     (0 1 1)                       1:2       56.3  +1.36 -0.94
KTaO3      (1 1 1)     (0 1 1)                       1:2       54.9  +0.10 -2.17
ZnO        (0 0 0 1)   (0 1 1)                       1:6       54.2  -0.53 -2.79
Pt         (1 1 1)     (1 0 0)                      1:12       80.2  +0.25 -2.07
SrTiO3     (1 1 0)     (1 0 1)                       1:4       85.9  -0.89 -2.19
GaAs       (1 1 0)     (1 0 1)                       1:4       90.3  +1.60 +0.27
substrates that match: 14 of 29, the first 6 shown
```

```
F3: P1, a b c 5.671 9.614 9.706, angles 61.5 74.5 74.1, from DFT, at this ordering's positions with shared sites taken as one
substrate  face        film plane  cells, film:substrate  area (Å²)  film's strains (%)
MgAl2O4    (1 1 1)     (0 1 1)                       1:2       56.3  +0.65 -0.11
KTaO3      (1 1 1)     (0 1 1)                       1:2       54.9  -0.61 -1.36
ZnO        (0 0 0 1)   (0 1 1)                       1:6       54.2  -1.23 -1.97
Au         (1 1 1)     (0 1 1)                       1:8       58.3  +2.42 +1.65
Pt         (1 1 1)     (0 1 1)                       1:8       53.5  -1.94 -2.68
GaP        (1 1 0)     (0 0 1)                       2:5      104.6  +1.84 -2.06
substrates that match: 16 of 29, the first 6 shown
```

```
S4: P1, a b c 6.425 8.728 8.848, angles 110.3 99.1 100.5, from DFT, at this ordering's positions with shared sites taken as one
substrate  face        film plane  cells, film:substrate  area (Å²)  film's strains (%)
ZnO        (0 0 0 1)   (0 0 1)                       1:6       54.2  +0.58 -2.20
LiF        (0 0 1)     (0 1 0)                       1:7       55.4  +0.89 -2.24
TiO2       (0 0 1)     (0 1 -1)                      1:3       63.0  +2.35 -0.14
MgF2       (0 0 1)     (0 1 -1)                      1:3       63.3  +2.62 +0.13
MgO        (1 1 0)     (1 0 0)                       1:6       74.4  +2.38 +0.28
Cu         (1 1 1)     (0 1 0)                      2:20      109.8  +0.01 -2.21
substrates that match: 9 of 29, the first 6 shown
```

```
S8: P1, a b c 6.376 8.613 8.628, angles 106.8 101.4 100.6, from DFT
substrate  face        film plane  cells, film:substrate  area (Å²)  film's strains (%)
ZnO        (0 0 0 1)   (0 0 1)                       1:6       54.2  +1.34 -0.86
TiO2       (0 0 1)     (0 1 -1)                      1:3       63.0  +1.77 -0.34
MgF2       (0 0 1)     (0 1 -1)                      1:3       63.3  +2.04 -0.08
CdTe       (0 0 1)     (0 1 -1)                      1:3       63.8  +2.43 +0.31
KBr        (0 0 1)     (0 1 -1)                      1:3       64.1  +2.65 +0.51
SrTiO3     (1 1 0)     (0 1 0)                       2:5      107.4  +1.37 -1.79
substrates that match: 6 of 29
```

```
S7: Cm, a b c 14.331 9.749 6.408, angles 90.0 102.0 90.0, from DFT
substrate  face        film plane  cells, film:substrate  area (Å²)  film's strains (%)
ZnO        (0 0 0 1)   (1 1 0)                       1:6       54.2  +1.01 -1.86
MgAl2O4    (1 1 1)     (2 0 -1)                      1:3       84.5  +1.31 -0.13
KTaO3      (1 1 1)     (2 0 -1)                      1:3       82.4  +0.04 -1.38
Pt         (1 1 1)     (2 0 -1)                     1:12       80.2  -1.29 -2.70
Cu         (1 1 1)     (1 1 0)                      2:20      109.8  +2.49 -2.10
substrates that match: 5 of 29
```

```
S9: Cm, a b c 10.500 9.680 9.408, angles 90.0 115.0 90.0, from DFT
substrate  face        film plane  cells, film:substrate  area (Å²)  film's strains (%)
Al2O3      (0 1 -1 2)  (0 0 1)                       1:2       48.6  -1.87 -2.53
KTaO3      (1 1 1)     (2 0 -1)                      1:3       82.4  +0.76 -1.97
MgAl2O4    (1 1 1)     (2 0 -1)                      1:3       84.5  +2.03 -0.74
ZnO        (0 0 0 1)   (2 0 -1)                      1:9       81.4  +0.13 -2.59
substrates that match: 4 of 29
```

```
S5: Cm, a b c 16.600 9.745 5.697, angles 90.0 106.3 90.0, from DFT
substrate  face        film plane  cells, film:substrate  area (Å²)  film's strains (%)
KTaO3      (1 1 1)     (1 0 0)                       1:2       54.9  +0.09 -1.15
MgAl2O4    (1 1 1)     (1 0 0)                       1:2       56.3  +1.36 +0.09
ZnO        (0 0 0 1)   (1 0 0)                       1:6       54.2  -0.54 -1.77
Pt         (1 1 1)     (1 0 0)                       1:8       53.5  -1.25 -2.48
SrTiO3     (1 1 1)     (0 0 1)                       1:3       78.9  -0.40 -2.04
Al2O3      (0 0 0 1)   (0 0 1)                       1:4       78.1  -0.89 -2.52
substrates that match: 16 of 29, the first 6 shown
```

```
S23: P1, a b c 5.768 7.183 11.283, angles 75.2 78.6 84.6, from DFT
substrate  face        film plane  cells, film:substrate  area (Å²)  film's strains (%)
MgAl2O4    (1 1 1)     (0 1 -1)                      1:3       84.5  +1.80 -1.14
InP        (0 0 1)     (0 1 -1)                      1:5       86.6  +2.07 +1.10
KTaO3      (1 1 1)     (0 1 -1)                      1:3       82.4  +0.53 -2.37
MgO        (0 0 1)     (0 1 -1)                     1:10       87.6  +2.67 +1.69
Ge         (0 0 1)     (0 1 -1)                      1:5       79.9  -1.96 -2.89
ZnO        (0 0 0 1)   (0 0 1)                       2:9       81.4  +1.56 -2.90
substrates that match: 7 of 29, the first 6 shown
```

```
S19: P1, a b c 5.756 7.163 11.376, angles 75.2 78.1 84.3, from DFT
substrate  face        film plane  cells, film:substrate  area (Å²)  film's strains (%)
MgAl2O4    (1 1 1)     (0 1 -1)                      1:3       84.5  +1.62 -1.06
KTaO3      (1 1 1)     (0 1 -1)                      1:3       82.4  +0.35 -2.29
ZnO        (0 0 0 1)   (0 0 1)                       2:9       81.4  +1.63 -2.44
InP        (0 0 1)     (0 1 -1)                      1:5       86.6  +2.50 +0.58
substrates that match: 4 of 29
```

Those substrates' conventional cells, in Å, as relaxed in r²SCAN+rVV10:
```
KTaO3    Pm-3m     3.982 3.982 3.982
MgAl2O4  Fd-3m     8.064 8.064 8.064
ZnO      P6_3mc    3.231 3.231 5.201
Pt       Fm-3m     3.929 3.929 3.929
Au       Fm-3m     4.103 4.103 4.103
SrTiO3   Pm-3m     3.897 3.897 3.897
GaAs     F-43m     5.649 5.649 5.649
GaP      F-43m     5.439 5.439 5.439
LiF      Fm-3m     3.977 3.977 3.977
TiO2     P4_2/mnm  4.583 4.583 2.951
MgF2     P4_2/mnm  4.595 4.595 3.030
MgO      Fm-3m     4.187 4.187 4.187
Cu       Fm-3m     3.561 3.561 3.561
CdTe     F-43m     6.523 6.523 6.523
KBr      Fm-3m     6.537 6.537 6.537
Al2O3    R-3c      4.750 4.750 12.962
InP      F-43m     5.887 5.887 5.887
Ge       Fd-3m     5.654 5.654 5.654
```
